# Raman spectrum: Cs2SrRhCl7, polymorph S1

The nominal charges in Cs2SrRhCl7 are Cs +1, Sr +2, Rh +3 and Cl -1.

## The Raman tensors

A vibration scatters light if it changes the polarisability. The modes are from r²SCAN+rVV10. Third-order perturbation theory in r²SCAN, in our DFT code, gives how a shift of each atom changes the cell's polarisability. It bounds its own error by the change between its k-meshes and by a sum rule.

The log of the vibrations tells of the occupations.

It returned these slopes of the polarisability in Å², for a shift of each atom along each axis, and 1.71 Å² as the bound on any one's error. They were then made to sum to zero over the atoms, and averaged over the symmetry.

| Atom | Shift | xx | yy | zz | yz | xz | xy |
| --- | --- | --- | --- | --- | --- | --- | --- |
| Cl1 | x | 0.0395 | 0.0054 | 0.0046 | 0.0000 | 4.8064 | -0.0451 |
| Cl1 | y | -0.0335 | -0.1742 | -0.2358 | 4.6986 | -0.0004 | 0.0127 |
| Cl1 | z | 3.7951 | 2.9259 | 12.3524 | -0.2244 | 0.0096 | -0.0001 |
| Cl2 | x | -11.3781 | -0.6023 | -0.8151 | -0.4948 | -0.0549 | 2.2195 |
| Cl2 | y | 2.1878 | 7.5506 | 1.9329 | 0.3596 | -0.6663 | -2.0094 |
| Cl2 | z | 0.4963 | 0.5660 | 0.6180 | 2.8484 | -2.7522 | -0.5781 |
| Cl3 | x | -0.0206 | 0.0000 | -0.0027 | 0.0003 | -2.6542 | 0.0207 |
| Cl3 | y | 0.0167 | 0.0737 | -0.2148 | -2.7001 | -0.0004 | -0.0064 |
| Cl3 | z | -1.4408 | -0.9231 | -11.7909 | -0.0756 | -0.0159 | -0.0002 |
| Cl4 | x | 11.3781 | 0.6023 | 0.8151 | -0.4948 | 0.0549 | 2.2195 |
| Cl4 | y | 2.1878 | 7.5506 | 1.9329 | -0.3596 | -0.6663 | 2.0094 |
| Cl4 | z | -0.4963 | -0.5660 | -0.6180 | 2.8484 | 2.7522 | -0.5781 |
| Cl5 | x | 11.3896 | 0.6041 | 0.8161 | 0.4954 | -0.0984 | 2.2226 |
| Cl5 | y | 2.1888 | 7.5448 | 1.9229 | 0.3426 | 0.6648 | 2.0105 |
| Cl5 | z | 0.4685 | 0.5574 | 0.5810 | 2.8410 | 2.7503 | 0.5814 |
| Cl6 | x | -0.0395 | -0.0054 | -0.0046 | 0.0000 | -4.8064 | -0.0451 |
| Cl6 | y | -0.0335 | -0.1742 | -0.2358 | -4.6986 | -0.0004 | -0.0127 |
| Cl6 | z | -3.7951 | -2.9259 | -12.3524 | -0.2244 | -0.0096 | -0.0001 |
| Cl7 | x | -11.3896 | -0.6041 | -0.8161 | 0.4954 | 0.0984 | 2.2226 |
| Cl7 | y | 2.1888 | 7.5448 | 1.9229 | -0.3426 | 0.6648 | -2.0105 |
| Cl7 | z | -0.4685 | -0.5574 | -0.5810 | 2.8410 | -2.7503 | 0.5814 |
| Cl8 | x | 11.6657 | 0.5996 | 0.7309 | 0.5500 | 0.0331 | -2.1621 |
| Cl8 | y | -2.1413 | -7.5507 | -1.7662 | -0.1984 | 0.6472 | 1.9883 |
| Cl8 | z | -0.5145 | -0.4449 | -0.5533 | -2.6629 | 2.4630 | 0.6042 |
| Cl9 | x | 11.6700 | 0.6013 | 0.7301 | -0.5507 | -0.0784 | -2.1648 |
| Cl9 | y | -2.1413 | -7.5460 | -1.7570 | 0.1817 | -0.6450 | 1.9882 |
| Cl9 | z | 0.4842 | 0.4359 | 0.5205 | -2.6560 | 2.4586 | -0.6077 |
| Cl10 | x | 0.0052 | 0.0003 | -0.0048 | 0.0007 | 0.4140 | 0.3722 |
| Cl10 | y | 0.6297 | -0.3137 | 0.3573 | 0.2736 | 0.0014 | 0.0006 |
| Cl10 | z | 0.8232 | 0.5036 | -0.5777 | 0.1615 | -0.0067 | 0.0012 |
| Cl11 | x | -11.6657 | -0.5996 | -0.7309 | 0.5500 | -0.0331 | -2.1621 |
| Cl11 | y | -2.1413 | -7.5507 | -1.7662 | 0.1984 | 0.6472 | -1.9883 |
| Cl11 | z | 0.5145 | 0.4449 | 0.5533 | -2.6629 | -2.4630 | 0.6042 |
| Cl12 | x | -11.6700 | -0.6013 | -0.7301 | -0.5507 | 0.0784 | -2.1648 |
| Cl12 | y | -2.1413 | -7.5460 | -1.7570 | -0.1817 | -0.6450 | -1.9882 |
| Cl12 | z | -0.4842 | -0.4359 | -0.5205 | -2.6560 | -2.4586 | -0.6077 |
| Cl13 | x | -0.0052 | -0.0003 | 0.0048 | 0.0007 | -0.4140 | 0.3722 |
| Cl13 | y | 0.6297 | -0.3137 | 0.3573 | -0.2736 | 0.0014 | -0.0006 |
| Cl13 | z | -0.8232 | -0.5036 | 0.5777 | 0.1615 | 0.0067 | 0.0012 |
| Cl14 | x | 0.0206 | 0.0000 | 0.0027 | 0.0003 | 2.6542 | 0.0207 |
| Cl14 | y | 0.0167 | 0.0737 | -0.2148 | 2.7001 | -0.0004 | 0.0064 |
| Cl14 | z | 1.4408 | 0.9231 | 11.7909 | -0.0756 | 0.0159 | -0.0002 |
| Sr1 | x | 0.0192 | -0.0047 | -0.0239 | -0.0008 | 2.8771 | -0.2008 |
| Sr1 | y | -0.4120 | 0.1721 | -0.6366 | -0.9830 | -0.0023 | -0.0061 |
| Sr1 | z | 2.0797 | -2.1883 | -0.5353 | -0.2376 | -0.0095 | -0.0011 |
| Sr2 | x | -0.0192 | 0.0047 | 0.0239 | -0.0008 | -2.8771 | -0.2008 |
| Sr2 | y | -0.4120 | 0.1721 | -0.6366 | 0.9830 | -0.0023 | 0.0061 |
| Sr2 | z | -2.0797 | 2.1883 | 0.5353 | -0.2376 | 0.0095 | -0.0011 |
| Rh1 | x | -0.0120 | -0.0013 | -0.0031 | -0.0001 | -0.0386 | 0.0236 |
| Rh1 | y | -0.0376 | -0.1366 | 0.1321 | -0.2898 | 0.0005 | 0.0021 |
| Rh1 | z | -0.9383 | -0.4507 | -2.3120 | -0.0597 | -0.0036 | 0.0005 |
| Rh2 | x | 0.0120 | 0.0013 | 0.0031 | -0.0001 | 0.0386 | 0.0236 |
| Rh2 | y | -0.0376 | -0.1366 | 0.1321 | 0.2898 | 0.0005 | -0.0021 |
| Rh2 | z | 0.9383 | 0.4507 | 2.3120 | -0.0597 | 0.0036 | 0.0005 |
| Cs1 | x | 0.0241 | -0.0075 | -0.0143 | 0.0001 | 2.5863 | -0.0234 |
| Cs1 | y | -0.0116 | -0.0012 | -0.0381 | -2.8188 | -0.0003 | -0.0081 |
| Cs1 | z | 2.3702 | -2.6760 | -0.0913 | -0.0044 | -0.0135 | -0.0002 |
| Cs2 | x | -0.0241 | 0.0075 | 0.0143 | 0.0001 | -2.5863 | -0.0234 |
| Cs2 | y | -0.0116 | -0.0012 | -0.0381 | 2.8188 | -0.0003 | 0.0081 |
| Cs2 | z | -2.3702 | 2.6760 | 0.0913 | -0.0044 | 0.0135 | -0.0002 |
| Cs3 | x | 0.0098 | -0.0041 | -0.0018 | 0.0001 | 0.5113 | -0.2624 |
| Cs3 | y | -0.2458 | 0.3813 | 0.3034 | -2.9017 | 0.0008 | -0.0058 |
| Cs3 | z | 1.8651 | -1.9803 | 3.6446 | 0.0698 | -0.0023 | 0.0002 |
| Cs4 | x | -0.0098 | 0.0041 | 0.0018 | 0.0001 | -0.5113 | -0.2624 |
| Cs4 | y | -0.2458 | 0.3813 | 0.3034 | 2.9017 | 0.0008 | 0.0058 |
| Cs4 | z | -1.8651 | 1.9803 | -3.6446 | 0.0698 | 0.0023 | 0.0002 |

Summing over the atoms with a mode's eigenvector, over the roots of the masses, gives its Raman tensor, in Å²/√amu. A degenerate mode has one for each partner.

| cm⁻¹ | Symmetry | xx | yy | zz | yz | xz | xy |
| --- | --- | --- | --- | --- | --- | --- | --- |
| 11.9 | A | -0.001 | 0.000 | -0.002 | 0.000 | 0.035 | 0.000 |
| 15.5 | B | 0.000 | 0.000 | 0.000 | 0.000 | 0.000 | 0.021 |
| 29.0 | A | -0.216 | 0.056 | 0.082 | 0.000 | 0.002 | 0.000 |
| 32.4 | B | 0.000 | 0.000 | 0.000 | 0.185 | 0.000 | 0.000 |
| 33.6 | A | -0.002 | 0.001 | 0.004 | 0.000 | -0.247 | 0.000 |
| 36.5 | B | 0.000 | 0.000 | 0.000 | -0.001 | 0.000 | 0.068 |
| 44.2 | A | -0.001 | 0.000 | -0.001 | 0.000 | 0.075 | 0.000 |
| 47.1 | A | -0.044 | -0.009 | 0.034 | 0.000 | 0.001 | 0.000 |
| 52.1 | A | 0.000 | 0.000 | 0.000 | 0.000 | 0.015 | 0.000 |
| 52.3 | B | 0.000 | 0.000 | 0.000 | -0.150 | 0.000 | 0.000 |
| 57.0 | A | 0.108 | -0.166 | 0.008 | 0.000 | 0.000 | 0.000 |
| 58.7 | B | 0.000 | 0.000 | 0.000 | 0.000 | 0.000 | 0.031 |
| 63.8 | A | -0.002 | -0.001 | 0.001 | 0.000 | -0.076 | 0.000 |
| 67.5 | A | -0.060 | -0.006 | 0.045 | 0.000 | 0.001 | 0.000 |
| 69.7 | B | 0.000 | 0.000 | 0.000 | -0.002 | 0.000 | 0.000 |
| 71.7 | A | 0.199 | 0.071 | -0.226 | 0.000 | 0.000 | 0.000 |
| 73.9 | B | 0.000 | 0.000 | 0.000 | 0.109 | 0.000 | 0.001 |
| 75.8 | A | 0.289 | 0.130 | 0.112 | 0.000 | 0.000 | 0.000 |
| 76.6 | B | 0.000 | 0.000 | 0.000 | -0.077 | 0.000 | 0.004 |
| 76.7 | B | 0.000 | 0.000 | 0.000 | 0.007 | 0.000 | 0.044 |
| 78.8 | B | 0.000 | 0.000 | 0.000 | -0.095 | 0.000 | 0.000 |
| 79.0 | A | 0.225 | 0.036 | 0.154 | 0.000 | 0.000 | 0.000 |
| 100.7 | B | 0.000 | 0.000 | 0.000 | -0.078 | 0.000 | 0.000 |
| 103.8 | B | 0.000 | 0.000 | 0.000 | 0.001 | 0.000 | 0.110 |
| 104.1 | A | 0.147 | 0.003 | 0.010 | 0.000 | 0.000 | 0.000 |
| 104.3 | A | 0.001 | 0.000 | 0.000 | 0.000 | 0.026 | 0.000 |
| 113.1 | B | 0.000 | 0.000 | 0.000 | 0.081 | 0.000 | 0.000 |
| 113.9 | A | 0.001 | 0.000 | 0.002 | 0.000 | -0.003 | 0.000 |
| 116.4 | B | 0.000 | 0.000 | 0.000 | 0.000 | 0.000 | -0.058 |
| 129.7 | B | 0.000 | 0.000 | 0.000 | 0.020 | 0.000 | 0.001 |
| 143.5 | A | -0.629 | 0.366 | -0.074 | 0.000 | 0.008 | 0.000 |
| 148.7 | A | -0.009 | 0.002 | 0.005 | 0.000 | -0.790 | 0.000 |
| 149.8 | B | 0.000 | 0.000 | 0.000 | -0.001 | 0.000 | -0.009 |
| 153.9 | A | 0.042 | 0.007 | 0.042 | 0.000 | 0.000 | 0.000 |
| 155.5 | B | 0.000 | 0.000 | 0.000 | -1.064 | 0.000 | -0.003 |
| 164.1 | A | 0.001 | -0.001 | 0.001 | 0.000 | -0.102 | 0.000 |
| 164.8 | B | 0.000 | 0.000 | 0.000 | -0.019 | 0.000 | -0.238 |
| 170.3 | A | -0.115 | 0.078 | -0.038 | 0.000 | -0.002 | 0.000 |
| 172.3 | B | 0.000 | 0.000 | 0.000 | -1.522 | 0.000 | -0.001 |
| 186.8 | B | 0.000 | 0.000 | 0.000 | 0.000 | 0.000 | -0.005 |
| 188.3 | A | -1.762 | 1.546 | 0.104 | 0.000 | -0.660 | 0.000 |
| 188.4 | A | -0.772 | 0.686 | 0.035 | 0.000 | 1.505 | 0.000 |
| 188.8 | B | 0.000 | 0.000 | 0.000 | -0.011 | 0.000 | 0.000 |
| 196.6 | A | -0.010 | 0.009 | 0.000 | 0.000 | 0.406 | 0.000 |
| 196.8 | B | 0.000 | 0.000 | 0.000 | 0.000 | 0.000 | -0.004 |
| 198.1 | A | 0.104 | -0.217 | 0.137 | 0.000 | -0.001 | 0.000 |
| 204.6 | B | 0.000 | 0.000 | 0.000 | 0.153 | 0.000 | 0.001 |
| 206.0 | A | -0.746 | 0.645 | 0.069 | 0.000 | -0.001 | 0.000 |
| 212.1 | B | 0.000 | 0.000 | 0.000 | 0.211 | 0.000 | 0.001 |
| 215.7 | A | 1.931 | -1.733 | -0.451 | 0.000 | -0.001 | 0.000 |
| 237.0 | B | 0.000 | 0.000 | 0.000 | 0.064 | 0.000 | 0.000 |
| 274.2 | B | 0.000 | 0.000 | 0.000 | 0.005 | 0.000 | -1.412 |
| 274.2 | A | 0.000 | 0.001 | 0.000 | 0.000 | 0.007 | 0.000 |
| 286.1 | A | 2.084 | 1.046 | -2.738 | 0.000 | -0.012 | 0.000 |
| 287.1 | B | 0.000 | 0.000 | 0.000 | -0.036 | 0.000 | 0.000 |
| 307.7 | B | 0.000 | 0.000 | 0.000 | -0.008 | 0.000 | 0.001 |
| 308.6 | A | -4.166 | -2.263 | -2.656 | 0.000 | 0.002 | 0.000 |
| 311.0 | A | 0.052 | 0.031 | 0.033 | 0.000 | -0.253 | 0.000 |
| 312.4 | B | 0.000 | 0.000 | 0.000 | 0.000 | 0.000 | -0.045 |
| 321.1 | B | 0.000 | 0.000 | 0.000 | -0.324 | 0.000 | 0.002 |
| 322.3 | A | -0.128 | -0.094 | -0.057 | 0.000 | 0.000 | 0.000 |
| 324.3 | B | 0.000 | 0.000 | 0.000 | 0.055 | 0.000 | 0.000 |
| 326.5 | A | -1.399 | -1.044 | -1.698 | 0.000 | -0.001 | 0.000 |

## The lines of a powder

A powder sees only a tensor's mean a and its anisotropy γ, summed in squares over any partners. The activity, here for each primitive cell, is 45a² + 7γ², and the depolarisation ratio is 3γ²/(45a² + 4γ²), which is 0.75 unless the mode keeps the whole symmetry. For the strongest line, at 309 cm⁻¹ (A), a² = 9.1718 and γ² = 3.0297 Å⁴/amu, so 45a² + 7γ² = 433.94. A line's area is the activity times (ν₀ − ν)⁴ (n + 1)/ν, where ν₀ is the laser's 18,797 cm⁻¹ and n is the mode's occupation, here 0.295 at 300 K. These modes include polar ones. Light that is sent straight back makes a wave along its own path, whose field mixes those modes and moves some of their scattering to other frequencies. So the waves were found for 300 directions, and each one's scattering was shared among the modes that it is made of, with a weight of 1/(1 + (Δ/15 cm⁻¹)⁴) for its distance Δ from each. That usually lowers a polar line's activity, and mixing can raise it. The depolarisation ratios are those of the plain tensors. For this line the activity that is seen becomes 416.31. As the share of the light that is sent straight back, this line's is 184 × 10⁻⁹ per cm and steradian.

| cm⁻¹ | Symmetry | a² | γ² | Activity (Å⁴/amu) | Activity seen | Depolarisation | Area (strongest = 100) | Kinetic energy and motion |
| --- | --- | --- | --- | --- | --- | --- | --- | --- |
| 11.9 | A | 0 | 0.0038 | 0.0265 | 0.0265 | 0.75 | 2.4 | Cs 53%, Cl 39% |
| 15.5 | B | 0 | 0.0013 | 0.0094 | 0.0269 | 0.75 | 1.5 | Cl 61%, Cs 22%, Sr 16% |
| 29.0 | A | 0.0007 | 0.0819 | 0.604 | 0.530 | 0.69 | 8.6 | Cl 86% |
| 32.4 | B | 0 | 0.102 | 0.716 | 0.743 | 0.75 | 9.7 | Cs 43%, Cl 34%, Rh 17% |
| 33.6 | A | 0 | 0.183 | 1.28 | 1.28 | 0.75 | 15.5 | Cl 57%, Sr 31% |
| 36.5 | B | 0 | 0.0139 | 0.0976 | 0.0913 | 0.75 | 0.9 | Cs 68%, Cl 29% |
| 44.2 | A | 0 | 0.0168 | 0.118 | 0.117 | 0.75 | 0.8 | Cl 66% |
| 47.1 | A | 0 | 0.0046 | 0.0337 | 0.0327 | 0.69 | 0.2 | Cs 83% |
| 52.1 | A | 0 | 0.0007 | 0.0047 | 0.0049 | 0.75 | 0.0 | Cs 51%, Cl 38% |
| 52.3 | B | 0 | 0.0673 | 0.471 | 0.460 | 0.75 | 2.4 | Cs 94% |
| 57.0 | A | 0.0003 | 0.0579 | 0.418 | 0.419 | 0.71 | 1.9 | Cs 99% |
| 58.7 | B | 0 | 0.0030 | 0.0208 | 0.0218 | 0.75 | 0.1 | Cl 34%, Sr 33%, Cs 33% |
| 63.8 | A | 0 | 0.0173 | 0.121 | 0.121 | 0.75 | 0.4 | Cs 56%, Cl 22% |
| 67.5 | A | 0.0001 | 0.0082 | 0.0598 | 0.0804 | 0.70 | 0.3 | Cs 53%, Sr 22%, Cl 22% |
| 69.7 | B | 0 | 0 | 0.0001 | 0.0974 | 0.75 | 0.3 | Cs 90% |
| 71.7 | A | 0.0002 | 0.143 | 1.01 | 0.912 | 0.74 | 2.6 | Cs 78%, Cl 16% |
| 73.9 | B | 0 | 0.0356 | 0.249 | 0.309 | 0.75 | 0.8 | Cs 41%, Cl 38% |
| 75.8 | A | 0.0313 | 0.0284 | 1.61 | 1.23 | 0.06 | 3.2 | Cl 48%, Rh 31%; shifts RhCl₆ groups |
| 76.6 | B | 0 | 0.0180 | 0.126 | 0.817 | 0.75 | 2.1 | Cs 49%, Cl 26%, Sr 18% |
| 76.7 | B | 0 | 0.0061 | 0.0427 | 0.113 | 0.75 | 0.3 | Cl 57%, Cs 24% |
| 78.8 | B | 0 | 0.0272 | 0.191 | 0.225 | 0.75 | 0.5 | Cl 68%, Cs 17%; turns RhCl₆ groups |
| 79.0 | A | 0.0191 | 0.0274 | 1.05 | 0.504 | 0.08 | 1.2 | Cl 55%, Cs 21% |
| 100.7 | B | 0 | 0.0184 | 0.129 | 0.199 | 0.75 | 0.3 | Cl 50%, Rh 21%, Cs 18% |
| 103.8 | B | 0 | 0.0361 | 0.252 | 0.198 | 0.75 | 0.3 | Cl 99%; turns RhCl₆ groups |
| 104.1 | A | 0.0028 | 0.0197 | 0.266 | 0.274 | 0.29 | 0.4 | Cl 62%, Sr 31% |
| 104.3 | A | 0 | 0.0021 | 0.0146 | 0.0148 | 0.75 | 0.0 | Cl 99%; turns RhCl₆ groups |
| 113.1 | B | 0 | 0.0195 | 0.136 | 0.142 | 0.75 | 0.2 | Cl 50%, Sr 42% |
| 113.9 | A | 0 | 0 | 0.0002 | 0.0002 | 0.54 | 0.0 | Cl 52%, Sr 29% |
| 116.4 | B | 0 | 0.0100 | 0.0700 | 0.0533 | 0.75 | 0.1 | Cl 56%, Sr 24% |
| 129.7 | B | 0 | 0.0012 | 0.0086 | 0.0263 | 0.75 | 0.0 | Sr 54%, Cl 43% |
| 143.5 | A | 0.0126 | 0.745 | 5.79 | 5.75 | 0.63 | 4.8 | Sr 73%, Cl 16% |
| 148.7 | A | 0 | 1.87 | 13.1 | 13.1 | 0.75 | 10.2 | Cl 97%; bends RhCl₆ groups |
| 149.8 | B | 0 | 0.0003 | 0.0018 | 0.0019 | 0.75 | 0.0 | Cl 97%; bends RhCl₆ groups |
| 153.9 | A | 0.0009 | 0.0012 | 0.0503 | 0.0459 | 0.08 | 0.0 | Cl 97%; bends RhCl₆ groups |
| 155.5 | B | 0 | 3.40 | 23.8 | 23.9 | 0.75 | 17.3 | Cl 93%; bends RhCl₆ groups |
| 164.1 | A | 0 | 0.0312 | 0.218 | 0.218 | 0.75 | 0.1 | Cl 100%; bends RhCl₆ groups |
| 164.8 | B | 0 | 0.171 | 1.20 | 1.20 | 0.75 | 0.8 | Cl 100%; bends RhCl₆ groups |
| 170.3 | A | 0.0006 | 0.0283 | 0.226 | 0.303 | 0.60 | 0.2 | Cl 95%; bends RhCl₆ groups |
| 172.3 | B | 0 | 6.95 | 48.7 | 48.6 | 0.75 | 29.6 | Cl 91%; bends RhCl₆ groups |
| 186.8 | B | 0 | 0.0001 | 0.0005 | 0.0058 | 0.75 | 0.0 | Cl 94%; bends RhCl₆ groups |
| 188.3 | A | 0.0014 | 9.55 | 66.9 | 67.1 | 0.75 | 35.2 | Cl 90%; bends RhCl₆ groups |
| 188.4 | A | 0.0003 | 8.40 | 58.8 | 58.7 | 0.75 | 30.7 | Cl 92%; bends RhCl₆ groups |
| 188.8 | B | 0 | 0.0004 | 0.0026 | 0.0027 | 0.75 | 0.0 | Cl 91%; bends RhCl₆ groups |
| 196.6 | A | 0 | 0.495 | 3.47 | 3.46 | 0.75 | 1.7 | Cl 89%; bends RhCl₆ groups |
| 196.8 | B | 0 | 0.0001 | 0.0004 | 0.208 | 0.75 | 0.1 | Cl 89%; bends RhCl₆ groups |
| 198.1 | A | 0.0001 | 0.115 | 0.807 | 0.823 | 0.75 | 0.4 | Cl 89% |
| 204.6 | B | 0 | 0.0699 | 0.490 | 0.621 | 0.75 | 0.3 | Cl 89%; bends RhCl₆ groups |
| 206.0 | A | 0.0001 | 1.46 | 10.3 | 12.1 | 0.75 | 5.5 | Cl 84%; bends RhCl₆ groups |
| 212.1 | B | 0 | 0.134 | 0.938 | 6.27 | 0.75 | 2.7 | Cl 90%; bends RhCl₆ groups |
| 215.7 | A | 0.0071 | 10.4 | 72.9 | 64.6 | 0.74 | 27.1 | Cl 86%; bends RhCl₆ groups |
| 237.0 | B | 0 | 0.0124 | 0.0868 | 0.106 | 0.75 | 0.0 | Cl 87% |
| 274.2 | B | 0 | 5.98 | 41.9 | 41.8 | 0.75 | 12.0 | Cl 100%; stretches Rh–Cl out of phase |
| 274.2 | A | 0 | 0.0001 | 0.0009 | 0.0012 | 0.75 | 0.0 | Cl 100%; stretches Rh–Cl out of phase |
| 286.1 | A | 0.0171 | 19.3 | 136 | 136 | 0.74 | 36.6 | Cl 99%; stretches Rh–Cl out of phase |
| 287.1 | B | 0 | 0.0039 | 0.0274 | 0.0653 | 0.75 | 0.0 | Cl 97%; stretches Rh–Cl out of phase |
| 307.7 | B | 0 | 0.0002 | 0.0013 | 16.4 | 0.75 | 4.0 | Cl 96%; stretches Rh–Cl |
| 308.6 | A | 9.17 | 3.03 | 434 | 416 | 0.02 | 100.0 | Cl 96%; stretches Rh–Cl |
| 311.0 | A | 0.0015 | 0.192 | 1.41 | 1.41 | 0.69 | 0.3 | Rh 52%, Cl 48%; stretches Rh–Cl out of phase |
| 312.4 | B | 0 | 0.0060 | 0.0419 | 0.877 | 0.75 | 0.2 | Rh 52%, Cl 48%; stretches Rh–Cl out of phase |
| 321.1 | B | 0 | 0.316 | 2.21 | 2.22 | 0.75 | 0.5 | Cl 54%, Rh 46%; stretches Rh–Cl out of phase |
| 322.3 | A | 0.0086 | 0.0038 | 0.412 | 0.545 | 0.03 | 0.1 | Cl 53%, Rh 46%; stretches Rh–Cl out of phase |
| 324.3 | B | 0 | 0.0091 | 0.0634 | 0.298 | 0.75 | 0.1 | Cl 59%, Rh 41%; stretches Rh–Cl out of phase |
| 326.5 | A | 1.91 | 0.321 | 88.0 | 87.5 | 0.01 | 19.3 | Cl 58%, Rh 41%; stretches Rh–Cl out of phase |

The Raman tensors are static ones, which hold for a laser well below the crystal's electronic transitions. On its k-mesh, r²SCAN+rVV10 gives a gap of 2.12 eV and a smallest direct gap of 2.13 eV. The r²SCAN run for the field gives a gap of 2.18 eV on its own mesh. HSE06 gives 3.54 eV, on the mesh of its run in a field. The laser's 2.33 eV lies within the range of these gaps, so the light may be absorbed, and the scattering may be resonant or nearly so.

These gaps are only a guide to where absorption starts, since semilocal functionals tend to make gaps too small, a k-mesh can miss the band edges, and excitons are left out. The modes' frequencies and symmetries don't depend on the laser, but the strengths are those of scattering far from resonance, and a spectrum measured with this laser may have different ones.

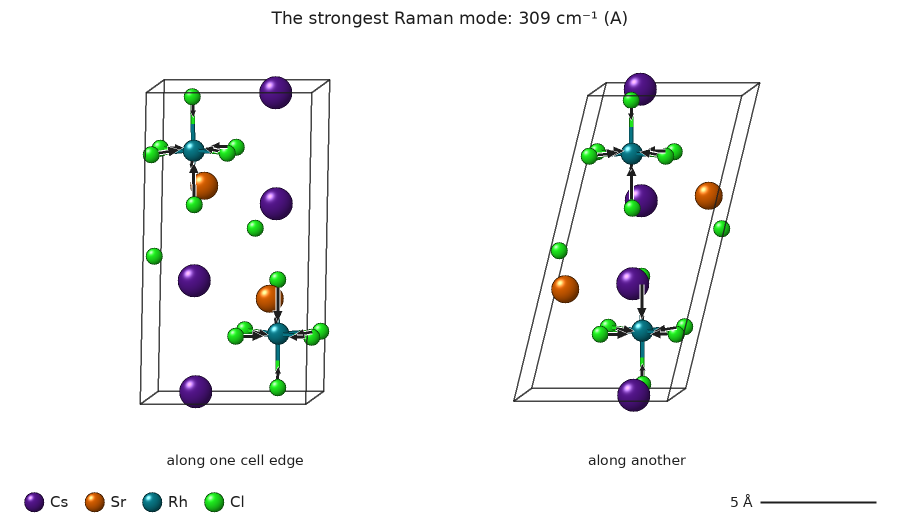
The strongest Raman mode of polymorph S1 of Cs2SrRhCl7, at 309 cm⁻¹ (A). Its kinetic energy and motion: Cl 96%; stretches Rh–Cl. The arrows give the atoms' displacements, much enlarged and seen along two edges of the cell. Those under 15% of the largest are left out.

With each line a Lorentzian of 6 cm⁻¹, an assumed width, the spectrum's peaks are as follows, in % of the tallest.

| cm⁻¹ | Height |
| --- | --- |
| 13 | 3.8 |
| 33 | 26.7 |
| 52 | 4.1 |
| 56 | 3.6 |
| 76 | 8.0 |
| 104 | 1.4 |
| 113 | 0.9 |
| 149 | 14.6 |
| 156 | 20.0 |
| 172 | 31.5 |
| 188 | 64.6 |
| 206 | 10.7 |
| 216 | 28.5 |
| 274 | 14.5 |
| 286 | 37.5 |
| 308 | 100.0 |
| 326 | 21.6 |

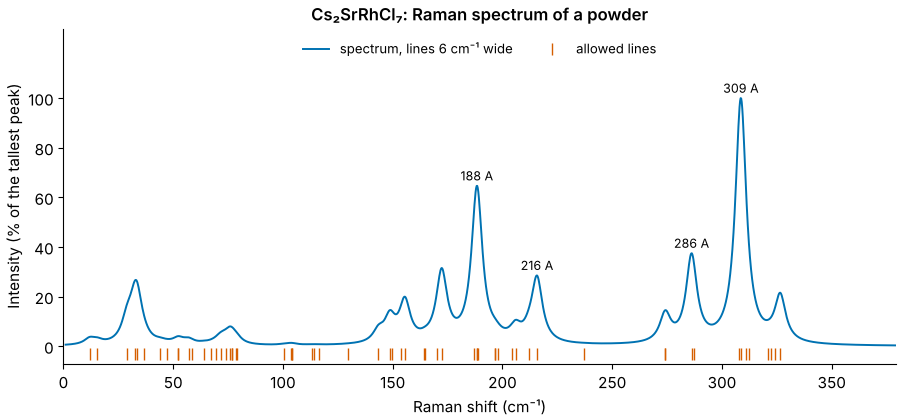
The Stokes Raman spectrum of a powder of polymorph S1 of Cs2SrRhCl7, for a laser at 532 nm and 300 K, with resonance left out, with an assumed width of 6 cm⁻¹. The ticks mark every real line that symmetry allows.

## Error bars

The program's bound of 1.71 Å² is 14% of the largest slope, 12.4 Å². An area goes as a slope's square, so the strongest lines' areas are within about 28%, and weak lines' less well.

The error bars are numerical, and rounded up. They leave out the functional's own error, which is usually the larger, and all effects of temperature.

```
Our DFT code, r²SCAN, the Raman tensors by third-order perturbation theory: 22 atoms (P2_1 at rest), 4×3×2 k-points, 500 eV, 40.5 min on 60 CPU threads (Intel(R) Xeon(R) Processor @ 2.60GHz)
```

## Limits

The polarisability is the static one. Widths are assumed, and overtones and longitudinal lines are left out.
